# Charges and bonding: Ce3Sc5Al8O24, polymorph F1

The nominal charges in Ce3Sc5Al8O24 are Ce +3, Sc +3, Al +3 and O -2.

Values are for ordering S1 (P1) alone. It stands for 100% of this polymorph's weight at 300 K, which includes any orderings that have no DFT of their own.

Bader's analysis divides space at the surfaces across which the electron density has no gradient, so that each nucleus has a basin. The basins were found in the density of all electrons, rebuilt from the projector-augmented waves, with the weights of Yu and Trinkle in critic2. The smooth valence density was then added up in them, since a grid can't resolve the cusps at the nuclei.

The cell has 40 atoms, and these vectors in Å, which fix the axes x, y and z and all fractional coordinates: a₁ = (6.7301, 0.0000, 0.0000); a₂ = (-0.2803, 7.8575, 0.0000); a₃ = (-1.7286, -1.9740, 9.0491). The density is that of r²SCAN+rVV10 in VASP at 600 eV, on a 3×2×2 mesh of k-points, and is tabulated on a grid of 120×144×160 points. A Hubbard U − J of 4.3 eV on the f shell of Ce is added, as calculated in VASP for this composition, chosen within the range tried to match HSE06's gap, and the structure is kept as it was relaxed, without a U and with the relaxation's own spins. The spins are in the lowest collinear order that was found for a cell of 40 atoms, with opposed sublattices.

```
       N       E                     dE             d eps       ncg     rms          rms(c)
DAV:   1    -0.494078557979E+03   -0.49408E+03   -0.79832E-04  7536   0.707E-02    0.694E-03
DAV:   2    -0.494078561670E+03   -0.36907E-05   -0.34141E-05  5392   0.321E-02    0.659E-03
DAV:   3    -0.494078562484E+03   -0.81420E-06   -0.60069E-06  5136   0.203E-02    0.634E-03
DAV:   4    -0.494078563787E+03   -0.13032E-05   -0.29057E-06  5120   0.166E-02    0.492E-03
DAV:   5    -0.494078565610E+03   -0.18226E-05   -0.23870E-06  5120   0.146E-02
   1 F= -.49407857E+03 E0= -.49407857E+03  d E =-.546360E-38  mag=     1.0000
```

This is critic2's table, with the atoms in order of atomic number. Volumes are in bohr³, each of 0.14818 Å³. The last column has the valence electrons in each basin, and the columns cp, ncp and mult, which label the sites, aren't used. Nor are Pop and Lap, the sums of the whole density and its Laplacian, which the cusps spoil.

```
* Integrated atomic properties
# Integrable properties 1 to 4
# Id   cp   ncp   Name  Z   mult     Volume            Pop             Lap          electrons
  1    1    1      O    8   --   1.05500024E+02  9.65286411E+00  1.25623989E-01  7.62455325E+00
  2    2    2      O    8   --   1.02333617E+02  9.67222995E+00 -1.38862888E-01  7.61454915E+00
  3    3    3      O    8   --   1.04564250E+02  9.52438953E+00 -6.94285430E-01  7.49313784E+00
  4    4    4      O    8   --   9.51464772E+01  9.54214541E+00  5.67438132E-01  7.51833201E+00
  5    5    5      O    8   --   1.01524803E+02  9.47696818E+00  6.31049508E-01  7.48728815E+00
  6    6    6      O    8   --   9.61768100E+01  9.52227157E+00  1.52809210E-02  7.51665789E+00
  7    7    7      O    8   --   9.45993162E+01  9.54570628E+00  3.54273254E-01  7.51711193E+00
  8    8    8      O    8   --   1.05445395E+02  9.49971598E+00  6.24691247E-01  7.49795516E+00
  9    9    9      O    8   --   9.44546995E+01  9.50346126E+00  9.16441833E-02  7.50450161E+00
  10   10   10     O    8   --   1.02766426E+02  9.50448409E+00  3.31693188E-01  7.49415047E+00
  11   11   11     O    8   --   1.05706107E+02  9.63408281E+00 -1.40253453E+00  7.62507205E+00
  12   12   12     O    8   --   1.01203003E+02  9.72776221E+00 -2.16300049E-01  7.61469690E+00
  13   13   13     O    8   --   1.00109713E+02  9.62931617E+00 -2.23114206E+00  7.61187034E+00
  14   14   14     O    8   --   1.00398981E+02  9.63392883E+00  7.21118711E-01  7.61341191E+00
  15   15   15     O    8   --   1.02538427E+02  9.50593934E+00 -4.45357716E-01  7.49586697E+00
  16   16   16     O    8   --   9.47933624E+01  9.52900768E+00  1.91740061E-01  7.51575373E+00
  17   17   17     O    8   --   1.03943725E+02  9.50271700E+00  4.42329000E-02  7.49843757E+00
  18   18   18     O    8   --   9.38571104E+01  9.53961303E+00 -3.30104264E-01  7.50854079E+00
  19   19   19     O    8   --   9.56462468E+01  9.55877052E+00 -3.16760790E-01  7.51794169E+00
  20   20   20     O    8   --   1.01149312E+02  9.49161796E+00  9.83352926E-01  7.48688787E+00
  21   21   21     O    8   --   9.53024040E+01  9.52805055E+00  5.98852076E-01  7.51777731E+00
  22   22   22     O    8   --   1.03530633E+02  9.51266790E+00 -5.23831511E-01  7.49754992E+00
  23   23   23     O    8   --   1.00015182E+02  9.63032740E+00 -6.96739600E-01  7.61100249E+00
  24   24   24     O    8   --   1.01697050E+02  9.64698276E+00  2.60830730E+00  7.61400931E+00
  25   25   25     Al   13  --   2.48492655E+01  1.03862577E+01 -2.25702148E-01  5.27126137E-01
  26   26   26     Al   13  --   2.44604628E+01  1.03247104E+01 -8.04131851E-02  5.25199125E-01
  27   27   27     Al   13  --   2.45655357E+01  1.05330423E+01  1.79173015E-01  5.25764521E-01
  28   28   28     Al   13  --   2.45374063E+01  1.04721437E+01 -2.98367221E-01  5.25557534E-01
  29   29   29     Al   13  --   2.48123155E+01  1.04261199E+01 -2.46829656E-02  5.28108009E-01
  30   30   30     Al   13  --   2.45706607E+01  1.04296613E+01  2.40833299E-01  5.23598457E-01
  31   31   31     Al   13  --   2.46457634E+01  1.08783396E+01  1.14584013E-01  5.22824364E-01
  32   32   32     Al   13  --   2.46477410E+01  1.04243796E+01  1.29505919E-01  5.28546992E-01
  33   33   33     Sc   21  --   5.66161991E+01  1.99274921E+01 -4.08545740E-01  8.88518394E+00
  34   34   34     Sc   21  --   5.61576027E+01  1.86428498E+01 -1.29753341E-01  8.89735273E+00
  35   35   35     Sc   21  --   6.39772771E+01  1.82253893E+01 -4.65479976E-01  8.83580473E+00
  36   36   36     Sc   21  --   5.62202345E+01  1.85889136E+01 -6.28724629E-01  8.88193986E+00
  37   37   37     Sc   21  --   5.64275243E+01  1.86030532E+01 -1.39350005E-01  8.88817380E+00
  38   38   38     Ce   58  --   1.12982458E+02  5.38740982E+01  1.41656508E+00  9.80796728E+00
  39   39   39     Ce   58  --   1.13788861E+02  5.45259471E+01 -2.24641265E+00  9.80200373E+00
  40   40   40     Ce   58  --   1.13652832E+02  5.83577311E+01  1.67339097E+00  9.79779215E+00
------------------------------------------------------------------------------------------------
  Sum                            3.22931521E+03  5.74135149E+02  7.14717174E-12  2.59000000E+02
```

critic2 took 11.6 s, reading the grids included, with 16 threads (AMD EPYC).

The basins hold 259.000 of the cell's 259 valence electrons, and fill 478.53 of its 478.54 Å³. An atom's charge is the valence count that the calculation gives it, less the electrons N in its basin. Its radius is that of a sphere of the basin's volume.

The moments are sums of VASP's spin density in soft-edged spheres round the atoms, as large as can be without overlapping (radii Ce 1.07 Å). They miss the spin between the spheres, so they can lie below VASP's projected moments.

| Site | Atoms | Fractional position | Valence | N | Charge (e) | Volume (Å³) | Radius (Å) | Moment in a sphere (μB) |
| --- | --- | --- | --- | --- | --- | --- | --- | --- |
| Ce1 | 1 | 0.821 0.216 0.034 | 12 | 9.808 | +2.192 | 16.74 | 1.59 | +0.95 |
| Ce2 | 1 | 0.819 0.717 0.536 | 12 | 9.802 | +2.198 | 16.86 | 1.59 | +0.95 |
| Ce3 | 1 | 0.183 0.283 0.467 | 12 | 9.798 | +2.202 | 16.84 | 1.59 | -0.95 |
| Sc1 | 1 | 0.410 0.425 0.831 | 11 | 8.885 | +2.115 | 8.39 | 1.26 | 0.00 |
| Sc2 | 1 | 0.591 0.577 0.172 | 11 | 8.897 | +2.103 | 8.32 | 1.26 | 0.00 |
| Sc3 | 1 | 0.212 0.773 0.978 | 11 | 8.836 | +2.164 | 9.48 | 1.31 | 0.00 |
| Sc4 | 1 | 0.407 0.919 0.327 | 11 | 8.882 | +2.118 | 8.33 | 1.26 | 0.00 |
| Sc5 | 1 | 0.598 0.082 0.672 | 11 | 8.888 | +2.112 | 8.36 | 1.26 | 0.00 |
| Al1 | 1 | 0.305 0.193 0.079 | 3 | 0.527 | +2.473 | 3.68 | 0.96 | 0.00 |
| Al2 | 1 | 0.122 0.039 0.741 | 3 | 0.525 | +2.475 | 3.62 | 0.95 | 0.00 |
| Al3 | 1 | 0.889 0.951 0.261 | 3 | 0.526 | +2.474 | 3.64 | 0.95 | 0.00 |
| Al4 | 1 | 0.702 0.804 0.921 | 3 | 0.526 | +2.474 | 3.64 | 0.95 | 0.00 |
| Al5 | 1 | 0.311 0.700 0.589 | 3 | 0.528 | +2.472 | 3.68 | 0.96 | 0.00 |
| Al6 | 1 | 0.118 0.544 0.236 | 3 | 0.524 | +2.476 | 3.64 | 0.95 | 0.00 |
| Al7 | 1 | 0.890 0.466 0.769 | 3 | 0.523 | +2.477 | 3.65 | 0.96 | 0.00 |
| Al8 | 1 | 0.697 0.301 0.420 | 3 | 0.528 | +2.471 | 3.65 | 0.96 | 0.00 |
| O1 | 1 | 0.188 0.818 0.724 | 6 | 7.625 | -1.625 | 15.63 | 1.55 | 0.00 |
| O2 | 1 | 0.110 0.113 0.926 | 6 | 7.614 | -1.614 | 15.16 | 1.54 | 0.00 |
| O3 | 1 | 0.136 0.507 0.876 | 6 | 7.493 | -1.493 | 15.49 | 1.55 | 0.00 |
| O4 | 1 | 0.485 0.332 0.036 | 6 | 7.518 | -1.518 | 14.10 | 1.50 | 0.00 |
| O5 | 1 | 0.619 0.990 0.860 | 6 | 7.487 | -1.487 | 15.04 | 1.53 | 0.00 |
| O6 | 1 | 0.301 0.179 0.697 | 6 | 7.517 | -1.517 | 14.25 | 1.50 | 0.00 |
| O7 | 1 | 0.701 0.821 0.305 | 6 | 7.517 | -1.517 | 14.02 | 1.50 | 0.00 |
| O8 | 1 | 0.375 0.996 0.128 | 6 | 7.498 | -1.498 | 15.63 | 1.55 | 0.00 |
| O9 | 1 | 0.507 0.678 0.965 | 6 | 7.505 | -1.505 | 14.00 | 1.50 | 0.00 |
| O10 | 1 | 0.870 0.523 0.138 | 6 | 7.494 | -1.494 | 15.23 | 1.54 | 0.00 |
| O11 | 1 | 0.904 0.888 0.072 | 6 | 7.625 | -1.625 | 15.66 | 1.55 | 0.00 |
| O12 | 1 | 0.826 0.173 0.294 | 6 | 7.615 | -1.615 | 15.00 | 1.53 | 0.00 |
| O13 | 1 | 0.182 0.323 0.208 | 6 | 7.612 | -1.612 | 14.83 | 1.52 | 0.00 |
| O14 | 1 | 0.123 0.605 0.428 | 6 | 7.613 | -1.613 | 14.88 | 1.53 | 0.00 |
| O15 | 1 | 0.131 0.973 0.370 | 6 | 7.496 | -1.496 | 15.19 | 1.54 | 0.00 |
| O16 | 1 | 0.487 0.835 0.538 | 6 | 7.516 | -1.516 | 14.05 | 1.50 | 0.00 |
| O17 | 1 | 0.609 0.484 0.359 | 6 | 7.498 | -1.498 | 15.40 | 1.54 | 0.00 |
| O18 | 1 | 0.289 0.679 0.180 | 6 | 7.508 | -1.508 | 13.91 | 1.49 | 0.00 |
| O19 | 1 | 0.709 0.327 0.811 | 6 | 7.518 | -1.518 | 14.17 | 1.50 | 0.00 |
| O20 | 1 | 0.394 0.511 0.643 | 6 | 7.487 | -1.487 | 14.99 | 1.53 | 0.00 |
| O21 | 1 | 0.515 0.163 0.461 | 6 | 7.518 | -1.518 | 14.12 | 1.50 | 0.00 |
| O22 | 1 | 0.879 0.021 0.632 | 6 | 7.497 | -1.497 | 15.34 | 1.54 | 0.00 |
| O23 | 1 | 0.889 0.397 0.577 | 6 | 7.611 | -1.611 | 14.82 | 1.52 | 0.00 |
| O24 | 1 | 0.814 0.679 0.786 | 6 | 7.614 | -1.614 | 15.07 | 1.53 | 0.00 |

For an error bar the charges were found again in r²SCAN+U with lighter settings: 500 eV, a 2×2×1 mesh, a grid of 96×108×144 points and no rVV10.

```
* Integrated atomic properties
# Integrable properties 1 to 4
# Id   cp   ncp   Name  Z   mult     Volume            Pop             Lap          electrons
  1    1    1      O    8   --   1.05233652E+02  9.63863947E+00  5.55692586E-01  7.62153047E+00
  2    2    2      O    8   --   1.02618453E+02  9.61465601E+00 -3.62132972E-01  7.61430357E+00
  3    3    3      O    8   --   1.04488775E+02  9.54614719E+00 -2.27655980E-01  7.49392935E+00
  4    4    4      O    8   --   9.50015524E+01  9.51125512E+00 -1.56698707E-01  7.51904857E+00
  5    5    5      O    8   --   1.01557754E+02  9.48815915E+00 -2.04976640E-01  7.48974457E+00
  6    6    6      O    8   --   9.59935733E+01  9.51461214E+00  3.62926384E-01  7.51768197E+00
  7    7    7      O    8   --   9.44100510E+01  9.53671187E+00  6.45907988E-01  7.51706336E+00
  8    8    8      O    8   --   1.05379339E+02  9.48491709E+00  2.45789727E-01  7.49867401E+00
  9    9    9      O    8   --   9.43801811E+01  9.51968971E+00  7.00620475E-02  7.50631605E+00
  10   10   10     O    8   --   1.02508400E+02  9.45615657E+00  5.55748664E-02  7.49253019E+00
  11   11   11     O    8   --   1.05783694E+02  9.64764511E+00  8.09024512E-01  7.62259811E+00
  12   12   12     O    8   --   1.01181387E+02  9.61440589E+00 -3.03723663E+00  7.61351470E+00
  13   13   13     O    8   --   1.00099998E+02  9.63599223E+00 -1.37195990E+00  7.61141872E+00
  14   14   14     O    8   --   1.00532323E+02  9.62158657E+00  3.42035943E-01  7.61270837E+00
  15   15   15     O    8   --   1.02360046E+02  9.48787976E+00 -1.43498486E+00  7.49402084E+00
  16   16   16     O    8   --   9.46616786E+01  9.50420327E+00  4.45138760E-01  7.51528036E+00
  17   17   17     O    8   --   1.04044620E+02  9.46933909E+00  2.92679968E-02  7.49847265E+00
  18   18   18     O    8   --   9.36825933E+01  9.50269413E+00 -1.72155360E-01  7.51041173E+00
  19   19   19     O    8   --   9.54462832E+01  9.53061547E+00 -1.20827006E-01  7.51773091E+00
  20   20   20     O    8   --   1.01185722E+02  9.49855816E+00 -2.65633194E-01  7.48807668E+00
  21   21   21     O    8   --   9.51130994E+01  9.47897018E+00  3.41991768E-01  7.51802243E+00
  22   22   22     O    8   --   1.03411833E+02  9.50002064E+00  8.07522831E-02  7.49824756E+00
  23   23   23     O    8   --   1.00133128E+02  9.66499293E+00  8.40236911E-01  7.60978279E+00
  24   24   24     O    8   --   1.01605755E+02  9.65832246E+00  7.69187019E-01  7.61225231E+00
  25   25   25     Al   13  --   2.47910307E+01  1.03228532E+01  3.69072844E-01  5.27802664E-01
  26   26   26     Al   13  --   2.46296403E+01  1.04711411E+01 -3.79003649E-01  5.28353569E-01
  27   27   27     Al   13  --   2.48193483E+01  1.02230957E+01 -1.91962756E-01  5.29300499E-01
  28   28   28     Al   13  --   2.46247326E+01  1.03167567E+01  2.08638272E-01  5.27789293E-01
  29   29   29     Al   13  --   2.48808143E+01  1.03702331E+01  2.77190771E-01  5.30209867E-01
  30   30   30     Al   13  --   2.47939539E+01  1.05077138E+01  1.99481365E-01  5.27004052E-01
  31   31   31     Al   13  --   2.48421899E+01  1.02157099E+01  4.79459171E-02  5.25781130E-01
  32   32   32     Al   13  --   2.46395153E+01  1.02794635E+01  1.51826051E-01  5.29764783E-01
  33   33   33     Sc   21  --   5.67858373E+01  1.83658461E+01  2.56184005E-01  8.88279205E+00
  34   34   34     Sc   21  --   5.62842159E+01  1.81946111E+01 -1.49298441E-01  8.89485038E+00
  35   35   35     Sc   21  --   6.41172381E+01  1.79063061E+01  5.23666328E-02  8.83229073E+00
  36   36   36     Sc   21  --   5.64929266E+01  2.06525587E+01 -5.99121505E-01  8.88062046E+00
  37   37   37     Sc   21  --   5.66384923E+01  1.84493482E+01 -6.44115360E-01  8.88631185E+00
  38   38   38     Ce   58  --   1.12911110E+02  5.42829656E+01  3.02074392E+00  9.80557572E+00
  39   39   39     Ce   58  --   1.13737340E+02  5.28135629E+01 -1.59923448E+00  9.80013935E+00
  40   40   40     Ce   58  --   1.13512936E+02  5.24738460E+01  7.39958872E-01  9.79805387E+00
------------------------------------------------------------------------------------------------
  Sum                            3.22931521E+03  5.64972182E+02 -3.01980663E-12  2.59000001E+02
```

critic2 took 7.5 s, reading the grids included, with 16 threads (AMD EPYC).

The error bar is the size of the change in each element's mean. It covers the settings, but neither the functional nor the choice of how to divide space.

| Element | First run (e) | Lighter settings (e) | ± |
| --- | --- | --- | --- |
| Ce | +2.197 | +2.199 | 0.001 |
| Sc | +2.122 | +2.125 | 0.002 |
| Al | +2.474 | +2.472 | 0.002 |
| O | -1.542 | -1.541 | 0.000 |

Hirshfeld's rule divides space otherwise. It shares the density at each point among the atoms in proportion to their free, neutral densities, and usually gives smaller charges. Here it was applied to the smooth valence density of the first run.

```
* Integrated atomic properties
# Integrable properties 1 to 4
# Id   cp   ncp   Name  Z   mult     Volume            Pop             Lap          electrons
  1    1    1      O    8   --   5.31574826E+01  8.33010280E+00 -3.13705068E+00  6.28754225E+00
  2    2    2      O    8   --   5.20191895E+01  8.37209171E+00 -3.10407963E+00  6.29676486E+00
  3    3    3      O    8   --   5.49017464E+01  8.38344293E+00 -2.83052351E+00  6.34507739E+00
  4    4    4      O    8   --   5.11175580E+01  8.36432916E+00 -2.99467885E+00  6.33307244E+00
  5    5    5      O    8   --   5.44026560E+01  8.35133617E+00 -2.84714116E+00  6.35262939E+00
  6    6    6      O    8   --   5.14245607E+01  8.34364390E+00 -2.99914326E+00  6.33090040E+00
  7    7    7      O    8   --   5.10373023E+01  8.36865620E+00 -2.99304881E+00  6.33262922E+00
  8    8    8      O    8   --   5.50878814E+01  8.35517532E+00 -2.83025138E+00  6.34596109E+00
  9    9    9      O    8   --   5.11146897E+01  8.32908633E+00 -2.97321652E+00  6.32407870E+00
  10   10   10     O    8   --   5.45445388E+01  8.36992465E+00 -2.84508010E+00  6.35078309E+00
  11   11   11     O    8   --   5.33926360E+01  8.31342878E+00 -3.12152134E+00  6.28999065E+00
  12   12   12     O    8   --   5.15221678E+01  8.41977457E+00 -3.18599841E+00  6.29173861E+00
  13   13   13     O    8   --   5.14084089E+01  8.32536982E+00 -3.16903667E+00  6.29281148E+00
  14   14   14     O    8   --   5.15640697E+01  8.32743559E+00 -3.17160155E+00  6.29236828E+00
  15   15   15     O    8   --   5.45463699E+01  8.36913448E+00 -2.84780249E+00  6.35041084E+00
  16   16   16     O    8   --   5.10639494E+01  8.35041463E+00 -3.00173898E+00  6.32961779E+00
  17   17   17     O    8   --   5.47796972E+01  8.36012649E+00 -2.86402998E+00  6.34713789E+00
  18   18   18     O    8   --   5.07674468E+01  8.36133234E+00 -2.97124741E+00  6.32354630E+00
  19   19   19     O    8   --   5.12003355E+01  8.37847089E+00 -3.00504501E+00  6.33011548E+00
  20   20   20     O    8   --   5.42061555E+01  8.36262159E+00 -2.84741408E+00  6.34888750E+00
  21   21   21     O    8   --   5.10206373E+01  8.34707649E+00 -2.99966094E+00  6.32888652E+00
  22   22   22     O    8   --   5.48092658E+01  8.37262189E+00 -2.86983376E+00  6.34919817E+00
  23   23   23     O    8   --   5.13533349E+01  8.32480349E+00 -3.17964282E+00  6.29104200E+00
  24   24   24     O    8   --   5.18973123E+01  8.34861987E+00 -3.10110819E+00  6.29769179E+00
  25   25   25     Al   13  --   1.02234371E+02  1.24245252E+01  4.35967814E+00  2.61978741E+00
  26   26   26     Al   13  --   1.02402359E+02  1.23734617E+01  4.36019358E+00  2.62721967E+00
  27   27   27     Al   13  --   1.00984690E+02  1.25801934E+01  4.34846427E+00  2.62679386E+00
  28   28   28     Al   13  --   1.02226531E+02  1.25187025E+01  4.40887494E+00  2.62510634E+00
  29   29   29     Al   13  --   1.00808138E+02  1.24667553E+01  4.34937582E+00  2.62265469E+00
  30   30   30     Al   13  --   1.00862409E+02  1.24710525E+01  4.36227619E+00  2.61977376E+00
  31   31   31     Al   13  --   1.02241473E+02  1.29180683E+01  4.37305751E+00  2.61660431E+00
  32   32   32     Al   13  --   1.00903476E+02  1.24627199E+01  4.31036914E+00  2.62256606E+00
  33   33   33     Sc   21  --   1.19401529E+02  2.15000309E+01  4.27218800E+00  1.04374245E+01
  34   34   34     Sc   21  --   1.18304565E+02  2.02174516E+01  4.27550325E+00  1.04511739E+01
  35   35   35     Sc   21  --   1.30824475E+02  1.97376374E+01  4.24594596E+00  1.03253353E+01
  36   36   36     Sc   21  --   1.19352545E+02  2.01666223E+01  4.30458379E+00  1.04392507E+01
  37   37   37     Sc   21  --   1.18912329E+02  2.01756823E+01  4.26226187E+00  1.04393256E+01
  38   38   38     Ce   58  --   1.82571721E+02  5.54908965E+01  5.24073311E+00  1.13982592E+01
  39   39   39     Ce   58  --   1.82359728E+02  5.61348113E+01  5.21011338E+00  1.13841271E+01
  40   40   40     Ce   58  --   1.82585483E+02  5.99675181E+01  5.20627659E+00  1.13817152E+01
------------------------------------------------------------------------------------------------
  Sum                            3.22931521E+03  5.74135149E+02 -2.21715979E-11  2.59000000E+02
```

critic2 took 30.6 s, reading the grids included, with 16 threads (AMD EPYC).

| Element | Valence | Mean N | Hirshfeld charge (e) | Bader charge (e) |
| --- | --- | --- | --- | --- |
| Ce | 12 | 11.388 | +0.612 | +2.197 |
| Sc | 11 | 10.418 | +0.582 | +2.122 |
| Al | 3 | 2.623 | +0.377 | +2.474 |
| O | 6 | 6.323 | -0.323 | -1.542 |

The nominal charges are oxidation states that were assumed with the composition, and not calculated, so they need not be this structure's. Against them the mean Bader charges are Ce +2.20 for +3 (73%), Sc +2.12 for +3 (71%), Al +2.47 for +3 (82%) and O -1.54 for -2 (77%).

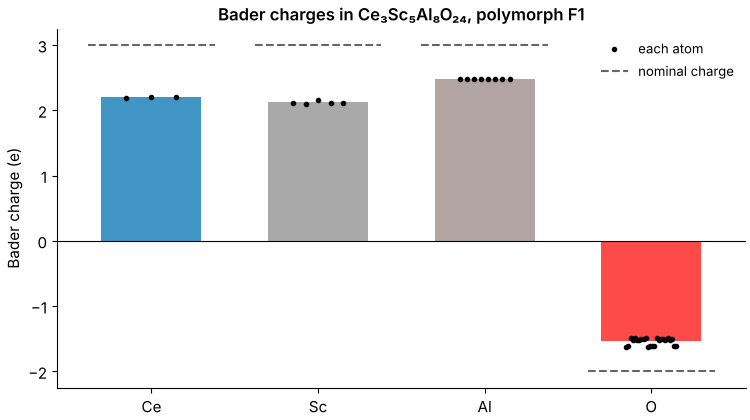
The Bader charge of each atom (dots) and each element's mean (bars), with the assumed nominal charges (dashed).

Neighbours are pairs with no third atom in the sphere that they span, and within 1.2 times either atom's nearest distance, with each distance scaled by the two covalent radii. A contact with under a fifth of the density of the densest one between the same elements is left out, as is one whose line dips twice. Along each pair's straight line the density of all electrons was interpolated, and its least value found. That lies close to the bond critical point of an unbent bond. It is low where closed shells touch, and higher where electrons are shared. Its place divides the distance into two radii.

| Pair | Distance (Å) | In the cell | Least density (e/Å³) | First radius (Å) | Second radius (Å) |
| --- | --- | --- | --- | --- | --- |
| Al6–O10 | 1.738 | 1 | 0.708 | 0.75 | 0.99 |
| Al3–O15 | 1.739 | 1 | 0.708 | 0.75 | 0.99 |
| Al2–O2 | 1.740 | 1 | 0.693 | 0.75 | 0.99 |
| Al5–O20 | 1.740 | 1 | 0.705 | 0.75 | 0.99 |
| Al4–O24 | 1.742 | 1 | 0.690 | 0.75 | 0.99 |
| Al8–O17 | 1.743 | 1 | 0.701 | 0.75 | 0.99 |
| Al4–O5 | 1.744 | 1 | 0.697 | 0.75 | 0.99 |
| Al8–O21 | 1.749 | 1 | 0.685 | 0.75 | 1.00 |
| Al2–O22 | 1.750 | 1 | 0.688 | 0.75 | 1.00 |
| Al1–O8 | 1.753 | 1 | 0.682 | 0.75 | 1.00 |
| Al7–O3 | 1.755 | 1 | 0.679 | 0.75 | 1.00 |
| Al1–O2 | 1.756 | 1 | 0.671 | 0.76 | 1.00 |
| Al7–O24 | 1.756 | 1 | 0.670 | 0.76 | 1.00 |
| Al5–O16 | 1.757 | 1 | 0.672 | 0.76 | 1.00 |
| Al3–O7 | 1.758 | 1 | 0.668 | 0.76 | 1.00 |
| Al7–O19 | 1.758 | 1 | 0.670 | 0.76 | 1.00 |
| Al6–O18 | 1.759 | 1 | 0.668 | 0.76 | 1.00 |
| Al1–O4 | 1.760 | 1 | 0.666 | 0.76 | 1.00 |
| Al2–O6 | 1.767 | 1 | 0.654 | 0.74 | 1.02 |
| Al3–O11 | 1.768 | 1 | 0.654 | 0.74 | 1.03 |
| Al8–O12 | 1.768 | 1 | 0.647 | 0.74 | 1.03 |
| Al1–O13 | 1.770 | 1 | 0.644 | 0.74 | 1.03 |
| Al6–O14 | 1.770 | 1 | 0.644 | 0.74 | 1.03 |
| Al7–O23 | 1.776 | 1 | 0.633 | 0.75 | 1.03 |
| Al4–O9 | 1.777 | 1 | 0.637 | 0.75 | 1.03 |
| Al5–O1 | 1.777 | 1 | 0.638 | 0.75 | 1.03 |
| Al4–O11 | 1.780 | 1 | 0.634 | 0.75 | 1.03 |
| Al2–O1 | 1.784 | 1 | 0.628 | 0.75 | 1.03 |
| Al6–O13 | 1.787 | 1 | 0.617 | 0.75 | 1.04 |
| Al8–O23 | 1.788 | 1 | 0.615 | 0.75 | 1.04 |
| Al5–O14 | 1.791 | 1 | 0.610 | 0.75 | 1.04 |
| Al3–O12 | 1.793 | 1 | 0.606 | 0.75 | 1.04 |
| Sc2–O10 | 2.010 | 1 | 0.620 | 1.00 | 1.00 |
| Sc1–O20 | 2.012 | 1 | 0.621 | 1.01 | 1.01 |
| Sc4–O15 | 2.018 | 1 | 0.611 | 1.01 | 1.01 |
| Sc5–O5 | 2.024 | 1 | 0.598 | 1.01 | 1.01 |
| Sc2–O17 | 2.025 | 1 | 0.597 | 1.01 | 1.01 |
| Sc5–O22 | 2.045 | 1 | 0.568 | 1.02 | 1.02 |
| Sc1–O3 | 2.067 | 1 | 0.539 | 1.03 | 1.03 |
| Sc4–O8 | 2.068 | 1 | 0.538 | 1.03 | 1.03 |
| Sc2–O7 | 2.096 | 1 | 0.501 | 1.05 | 1.05 |
| Sc4–O21 | 2.097 | 1 | 0.497 | 1.05 | 1.05 |
| Sc2–O4 | 2.104 | 1 | 0.491 | 1.05 | 1.05 |
| Sc1–O6 | 2.106 | 1 | 0.489 | 1.05 | 1.05 |
| Sc5–O16 | 2.116 | 1 | 0.477 | 1.06 | 1.06 |
| Sc3–O3 | 2.120 | 1 | 0.490 | 1.06 | 1.06 |
| Sc5–O19 | 2.124 | 1 | 0.467 | 1.06 | 1.06 |
| Sc4–O18 | 2.126 | 1 | 0.466 | 1.06 | 1.06 |
| Sc3–O8 | 2.134 | 1 | 0.474 | 1.07 | 1.07 |
| Sc1–O9 | 2.142 | 1 | 0.450 | 1.07 | 1.07 |
| Sc3–O9 | 2.159 | 1 | 0.439 | 1.06 | 1.10 |
| Sc3–O18 | 2.169 | 1 | 0.425 | 1.06 | 1.11 |
| Sc4–O7 | 2.175 | 1 | 0.412 | 1.09 | 1.09 |
| Sc1–O4 | 2.185 | 1 | 0.402 | 1.09 | 1.09 |
| Sc5–O21 | 2.195 | 1 | 0.389 | 1.10 | 1.10 |
| Sc4–O16 | 2.197 | 1 | 0.389 | 1.10 | 1.10 |
| Sc5–O6 | 2.203 | 1 | 0.383 | 1.10 | 1.10 |
| Sc1–O19 | 2.206 | 1 | 0.381 | 1.10 | 1.10 |
| Sc2–O18 | 2.218 | 1 | 0.370 | 1.11 | 1.11 |
| Sc2–O9 | 2.232 | 1 | 0.359 | 1.09 | 1.14 |
| Sc3–O1 | 2.458 | 1 | 0.208 | 1.20 | 1.25 |
| Sc3–O11 | 2.531 | 1 | 0.175 | 1.21 | 1.32 |
| Ce1–O5 | 2.353 | 1 | 0.462 | 1.27 | 1.08 |
| Ce2–O22 | 2.374 | 1 | 0.443 | 1.28 | 1.09 |
| Ce3–O20 | 2.388 | 1 | 0.428 | 1.29 | 1.10 |
| Ce1–O10 | 2.399 | 1 | 0.417 | 1.30 | 1.10 |
| Ce3–O15 | 2.413 | 1 | 0.406 | 1.30 | 1.11 |
| Ce2–O17 | 2.416 | 1 | 0.404 | 1.30 | 1.11 |
| Ce1–O19 | 2.441 | 1 | 0.374 | 1.32 | 1.12 |
| Ce2–O24 | 2.442 | 1 | 0.368 | 1.32 | 1.12 |
| Ce1–O2 | 2.445 | 1 | 0.365 | 1.32 | 1.12 |
| Ce2–O16 | 2.454 | 1 | 0.363 | 1.33 | 1.13 |
| Ce3–O21 | 2.462 | 1 | 0.356 | 1.33 | 1.13 |
| Ce1–O4 | 2.466 | 1 | 0.353 | 1.33 | 1.13 |
| Ce3–O6 | 2.471 | 1 | 0.350 | 1.33 | 1.14 |
| Ce2–O7 | 2.487 | 1 | 0.337 | 1.34 | 1.14 |
| Ce3–O23 | 2.509 | 1 | 0.318 | 1.35 | 1.15 |
| Ce1–O12 | 2.527 | 1 | 0.304 | 1.36 | 1.16 |
| Ce3–O13 | 2.528 | 1 | 0.305 | 1.37 | 1.16 |
| Ce2–O14 | 2.556 | 1 | 0.286 | 1.38 | 1.18 |
| Ce3–O12 | 2.656 | 1 | 0.240 | 1.43 | 1.22 |
| Ce3–O14 | 2.663 | 1 | 0.240 | 1.44 | 1.22 |
| Ce2–O23 | 2.664 | 1 | 0.237 | 1.44 | 1.23 |
| Ce1–O13 | 2.667 | 1 | 0.238 | 1.44 | 1.23 |
| Ce1–O11 | 2.741 | 1 | 0.206 | 1.48 | 1.26 |
| Ce2–O1 | 2.759 | 1 | 0.199 | 1.49 | 1.27 |

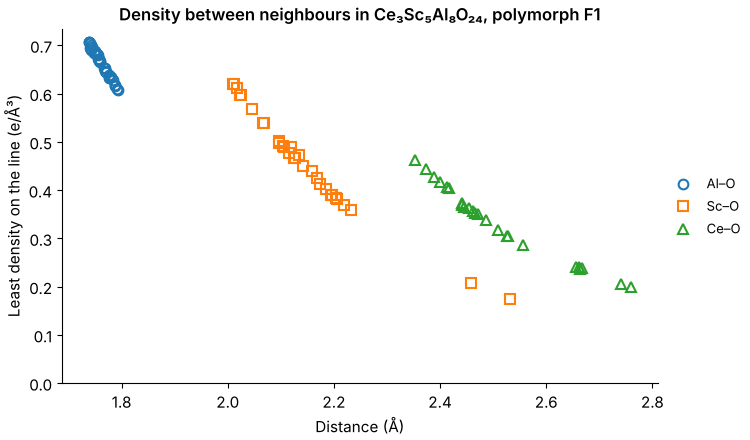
The least electron density on the straight line between each pair of neighbours, against their distance.

This is the density in e/Å³ along the densest contact of each pair of elements, against the share of the way from the first atom to the second.

| Share | Al–O, 1.74 Å | Sc–O, 2.01 Å | Ce–O, 2.35 Å |
| --- | --- | --- | --- |
| 0.15 | 27.7 | 11.8 | 40.9 |
| 0.20 | 11.9 | 7.48 | 12.7 |
| 0.25 | 4.89 | 5.33 | 4.6 |
| 0.30 | 2.08 | 3.29 | 2.56 |
| 0.35 | 1.05 | 1.88 | 1.66 |
| 0.40 | 0.738 | 1.09 | 1.06 |
| 0.45 | 0.726 | 0.725 | 0.691 |
| 0.50 | 0.867 | 0.621 | 0.505 |
| 0.55 | 1.13 | 0.691 | 0.464 |
| 0.60 | 1.54 | 0.92 | 0.551 |
| 0.65 | 2.13 | 1.35 | 0.791 |
| 0.70 | 2.98 | 2.04 | 1.27 |
| 0.75 | 4.13 | 3.12 | 2.1 |
| 0.80 | 5.58 | 4.66 | 3.49 |
| 0.85 | 7.59 | 6.62 | 5.5 |

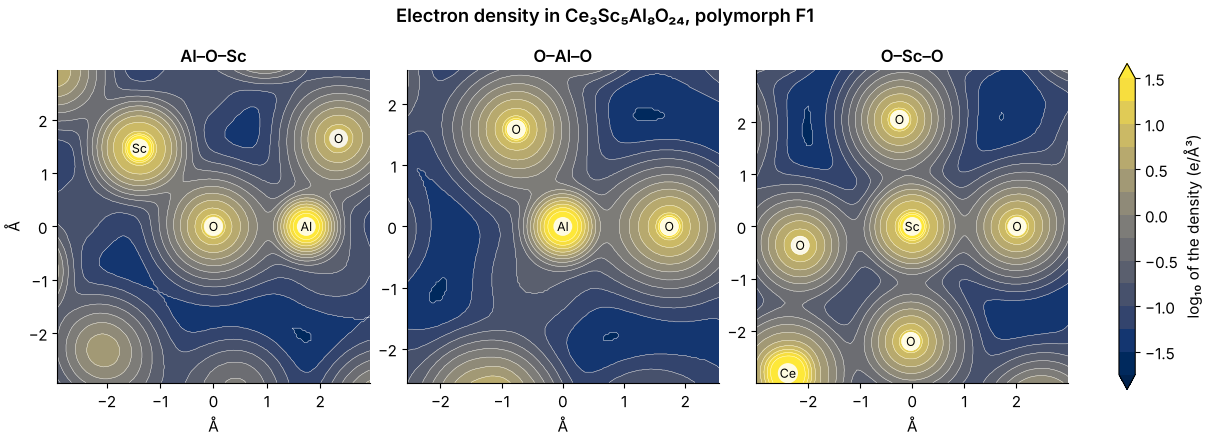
The density of all electrons in planes through Al–O–Sc, O–Al–O and O–Sc–O, with contours a quarter of a decade apart. Atoms within 0.35 Å of a plane are labelled.

The electron localisation function, ELF, is near 1 where electrons pair, 0.5 in a uniform gas, and near 0 between closed shells. It was found from the smooth valence orbitals, as the mean of the two spins', on a grid of 40×48×56 points, so it is only qualitative near a nucleus, and means nothing inside the cores. These are its values along the same lines.

| Share | Al–O | Sc–O | Ce–O |
| --- | --- | --- | --- |
| 0.25 | 0.19 | 0.86 | 0.83 |
| 0.30 | 0.37 | 0.85 | 0.88 |
| 0.35 | 0.56 | 0.70 | 0.85 |
| 0.40 | 0.69 | 0.41 | 0.72 |
| 0.45 | 0.76 | 0.19 | 0.45 |
| 0.50 | 0.81 | 0.17 | 0.23 |
| 0.55 | 0.84 | 0.35 | 0.20 |
| 0.60 | 0.86 | 0.62 | 0.36 |
| 0.65 | 0.86 | 0.80 | 0.63 |
| 0.70 | 0.84 | 0.85 | 0.79 |
| 0.75 | 0.79 | 0.83 | 0.84 |

| Pair | Mean ELF where the density is least |
| --- | --- |
| Al–O | 0.74 |
| Sc–O | 0.14 |
| Ce–O | 0.14 |

Only the outer shell of Al counts in this ELF, which raises it beside that element even where a bond is ionic. A high value there doesn't show covalent bonding.

Its maxima above 0.6 that lie over 0.45 Å from every nucleus mark bonding pairs, lone pairs, or the closed outer shell of an anion or a cation. One this close to a heavy atom can lie inside its core. In a void with almost no density the function is unreliable. Those over 0.5 Å beyond the nearest atom's covalent radius aren't listed. This is the highest beside each site.

| Nearest site | ELF | Fractional position | Distance (Å) | Next nearest | Its distance (Å) |
| --- | --- | --- | --- | --- | --- |
| Ce3 | 0.91 | 0.150 0.375 0.464 | 0.77 | O14 | 1.91 |
| Ce1 | 0.91 | 0.925 0.229 0.089 | 0.78 | O13 | 1.91 |
| Ce2 | 0.91 | 0.925 0.750 0.589 | 0.80 | O1 | 1.96 |
| Sc2 | 0.88 | 0.600 0.604 0.125 | 0.54 | O9 | 1.74 |
| Sc4 | 0.88 | 0.400 0.896 0.375 | 0.53 | O16 | 1.71 |
| Sc1 | 0.88 | 0.400 0.396 0.875 | 0.52 | O4 | 1.70 |
| Sc3 | 0.88 | 0.225 0.792 0.929 | 0.53 | O1 | 1.95 |
| Sc5 | 0.88 | 0.600 0.104 0.625 | 0.51 | O21 | 1.71 |
| O11 | 0.86 | 0.825 0.854 0.018 | 0.67 | Al4 | 1.11 |
| O9 | 0.86 | 0.575 0.729 0.946 | 0.67 | Al4 | 1.11 |
| O24 | 0.86 | 0.775 0.729 0.839 | 0.67 | Al4 | 1.08 |
| O18 | 0.86 | 0.225 0.625 0.196 | 0.66 | Al6 | 1.11 |
| O2 | 0.86 | 0.175 0.146 0.982 | 0.62 | Al1 | 1.13 |
| O13 | 0.86 | 0.225 0.271 0.161 | 0.66 | Al1 | 1.12 |
| O1 | 0.86 | 0.175 0.896 0.732 | 0.61 | Al2 | 1.18 |
| O14 | 0.86 | 0.200 0.646 0.482 | 0.67 | Al5 | 1.13 |
| O12 | 0.86 | 0.775 0.208 0.339 | 0.63 | Al8 | 1.15 |
| O3 | 0.86 | 0.200 0.458 0.893 | 0.61 | Sc1 | 1.64 |
| O23 | 0.86 | 0.875 0.417 0.643 | 0.63 | Al7 | 1.15 |
| O8 | 0.86 | 0.425 0.979 0.179 | 0.58 | Sc4 | 1.59 |
| O19 | 0.86 | 0.775 0.375 0.786 | 0.68 | Al7 | 1.09 |
| O20 | 0.86 | 0.450 0.500 0.696 | 0.60 | Sc1 | 1.57 |
| O4 | 0.86 | 0.425 0.271 0.054 | 0.68 | Al1 | 1.09 |
| O6 | 0.86 | 0.225 0.125 0.714 | 0.71 | Al2 | 1.05 |
| O21 | 0.86 | 0.575 0.229 0.446 | 0.69 | Al8 | 1.07 |
| O16 | 0.86 | 0.425 0.792 0.571 | 0.69 | Al5 | 1.09 |
| O5 | 0.86 | 0.650 0.917 0.875 | 0.65 | Al4 | 1.10 |
| O7 | 0.86 | 0.775 0.875 0.304 | 0.65 | Al3 | 1.13 |
| O15 | 0.86 | 0.200 0.938 0.393 | 0.58 | Sc4 | 1.62 |
| O10 | 0.85 | 0.800 0.562 0.107 | 0.63 | Sc2 | 1.63 |
| O17 | 0.85 | 0.550 0.500 0.304 | 0.63 | Sc2 | 1.55 |
| O22 | 0.85 | 0.825 0.083 0.625 | 0.63 | Sc5 | 1.67 |

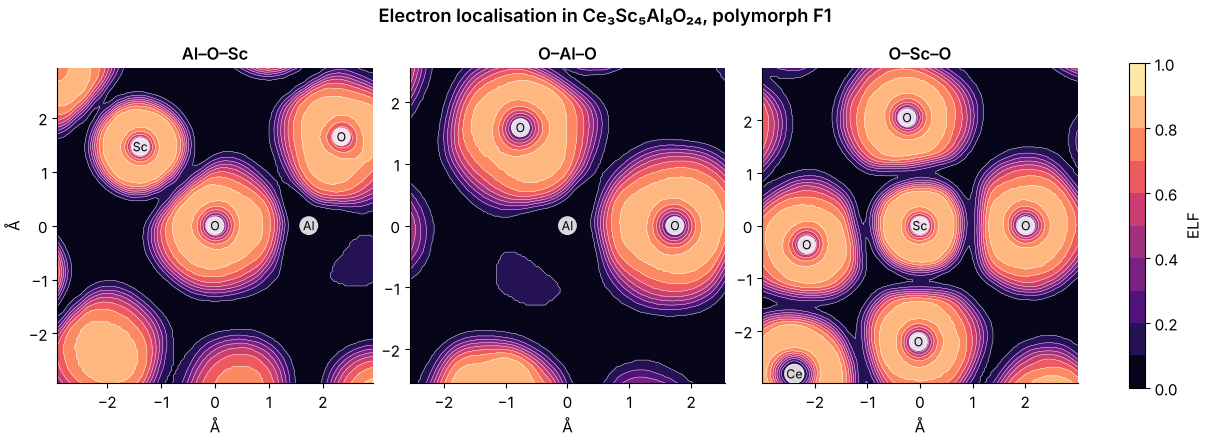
The electron localisation function of the valence electrons in planes through Al–O–Sc, O–Al–O and O–Sc–O. Atoms within 0.35 Å of a plane are labelled, and values inside their cores mean nothing. Any specks or ragged edges where the density is low are numerical noise.

VASP averages an electron's electrostatic energy in the smooth density over a small sphere round each nucleus. Between atoms of one element, a lower energy tends to bind the core electrons more tightly. It isn't a core level, which also feels exchange and correlation, and the true shape of the atom's own shells inside its sphere. So calculated core levels can split by more or less. These are VASP's values in eV, with the atoms in order of atomic number.

```
 average (electrostatic) potential at core
       1-117.4598       2-117.2764       3-117.0724       4-117.4044       5-116.7864
       6-117.4023       7-117.4140       8-117.0734       9-117.5727      10-116.8573
      11-117.3572      12-117.5573      13-117.5036      14-117.5066      15-116.8437
      16-117.4036      17-116.8921      18-117.6362      19-117.3838      20-116.8480
      21-117.5033      22-116.8205      23-117.5644      24-117.2446      25 -75.3390
      26 -75.2082      27 -75.3411      28 -75.2144      29 -75.3707      30 -75.4303
      31 -75.3555      32 -75.4207      33-100.8319      34-100.6942      35-102.2436
      36-100.8108      37-100.7454      38 -84.7030      39 -84.8624      40 -84.9033
```

| Site | Energy at the core (eV) | Below the element's mean (eV) | Madelung potential of the Bader charges (V) | Of the nominal charges (V) |
| --- | --- | --- | --- | --- |
| Ce1 | -84.703 | -0.12 | -20.80 | -28.04 |
| Ce2 | -84.862 | +0.04 | -20.77 | -28.00 |
| Ce3 | -84.903 | +0.08 | -20.78 | -27.98 |
| Sc1 | -100.832 | -0.23 | -24.41 | -33.56 |
| Sc2 | -100.694 | -0.37 | -24.28 | -33.44 |
| Sc3 | -102.244 | +1.18 | -23.32 | -31.59 |
| Sc4 | -100.811 | -0.25 | -24.48 | -33.58 |
| Sc5 | -100.745 | -0.32 | -24.59 | -33.84 |
| Al1 | -75.339 | 0.00 | -29.85 | -37.10 |
| Al2 | -75.208 | -0.13 | -30.08 | -37.41 |
| Al3 | -75.341 | +0.01 | -29.73 | -36.96 |
| Al4 | -75.214 | -0.12 | -30.10 | -37.50 |
| Al5 | -75.371 | +0.04 | -29.83 | -37.19 |
| Al6 | -75.430 | +0.10 | -29.77 | -37.04 |
| Al7 | -75.356 | +0.02 | -30.01 | -37.34 |
| Al8 | -75.421 | +0.09 | -29.71 | -36.98 |
| O1 | -117.460 | +0.19 | +20.70 | +25.24 |
| O2 | -117.276 | +0.01 | +20.94 | +25.64 |
| O3 | -117.072 | -0.19 | +17.94 | +23.82 |
| O4 | -117.404 | +0.14 | +18.68 | +24.82 |
| O5 | -116.786 | -0.48 | +17.64 | +23.38 |
| O6 | -117.402 | +0.14 | +18.43 | +24.41 |
| O7 | -117.414 | +0.15 | +18.70 | +24.83 |
| O8 | -117.073 | -0.19 | +18.05 | +23.95 |
| O9 | -117.573 | +0.31 | +18.45 | +24.70 |
| O10 | -116.857 | -0.41 | +17.95 | +23.74 |
| O11 | -117.357 | +0.09 | +20.70 | +25.26 |
| O12 | -117.557 | +0.29 | +21.22 | +26.04 |
| O13 | -117.504 | +0.24 | +21.04 | +25.82 |
| O14 | -117.507 | +0.24 | +21.03 | +25.72 |
| O15 | -116.844 | -0.42 | +17.86 | +23.54 |
| O16 | -117.404 | +0.14 | +18.42 | +24.40 |
| O17 | -116.892 | -0.37 | +17.92 | +23.65 |
| O18 | -117.636 | +0.37 | +18.71 | +25.01 |
| O19 | -117.384 | +0.12 | +18.42 | +24.39 |
| O20 | -116.848 | -0.42 | +17.68 | +23.39 |
| O21 | -117.503 | +0.24 | +18.69 | +24.77 |
| O22 | -116.820 | -0.45 | +17.66 | +23.27 |
| O23 | -117.564 | +0.30 | +20.99 | +25.73 |
| O24 | -117.245 | -0.02 | +20.78 | +25.35 |

The Madelung potentials are Ewald sums over point charges at the other nuclei. A higher one binds electrons more tightly, but it leaves out the atom's own charge and the shapes of its neighbours, so it need not follow small shifts. Their energy, E = ½ Σ qV, is -21.18 eV per atom with the Bader charges and -35.30 with the nominal ones.
